# Powder patterns and thermal motion: VBSO3, polymorph S2

DFT here is VASP in r²SCAN+rVV10.

The nominal charges in VBSO3 are V +5, B +3, S -2 and O -2.

The phonons here are calculated in the learned interatomic potential that was used for the structure search.

A powder pattern is how a laboratory would recognise the phase. The lines' places follow from the cell by Bragg's law, λ = 2d sin θ, and their strengths from the structure factor F = Σ f·exp(−2π² g·U·g)·exp(2πi g·r), summed over the atoms. Here g is the reciprocal vector of length 1/d, r an atom's place, U its tensor of mean square displacements, and f its scattering strength. For X-rays f starts at the atomic number and falls with sin θ/λ, and for neutrons it's a fixed length, which doesn't grow with the atomic number. Both come from standard tables for neutral, natural atoms. The wavelength is set to λ = 1.5406 Å (copper Kα₁) throughout.

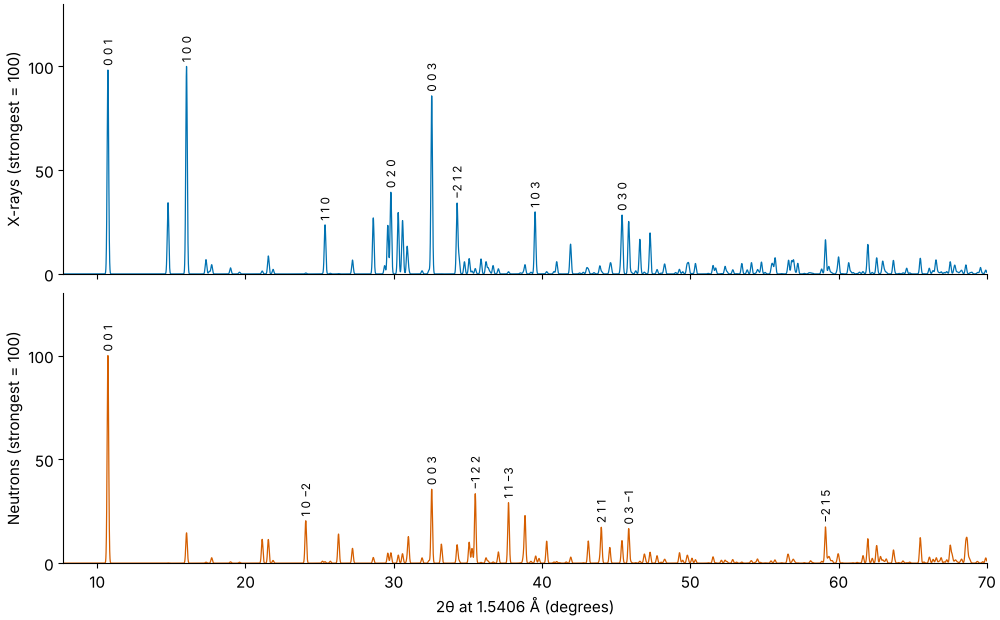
The calculated powder pattern of S2, for X-rays (top) and neutrons (bottom). Lines are given a full width of 0.12°, and some strong peaks are labelled, in the conventional cell of S2, by the reflection that adds the most at their top.

## Polymorph S2

DFT's static cell, in P-1, has a = 5.980, b = 6.351 and c = 8.405 Å, with α = 90.7°, β = 101.4° and γ = 109.5°. The thermal strain comes from the learned potential's phonons in twelve strained cells. To first order it is the elastic compliance times Σ E·γ/V, where E is a mode's energy with its zero-point part, γ its Grüneisen tensor and V the volume. At 300 K that gives 0.22%, 0.35% and 0.29% along a, b and c. The cell then has a = 5.993, b = 6.373 and c = 8.430 Å, with α = 90.6°, β = 101.2° and γ = 109.4°, which is 1.0% larger in volume. The fractional coordinates are left as DFT's.

### Thermal motion

An atom of mass m has U = Σ E·e·e*/(m·ω²), averaged over the mesh's wave vectors and summed over the branches, where E is a mode's energy with its zero-point part and e the atom's part of its eigenvector. These come from the learned potential's harmonic phonons, on a mesh of 10×10×8. A finite mesh misses a little of the longest waves' motion. At 300 K the distinct sites have the following, in Å², with B = 8π²U for the mean.

| Element and Wyckoff letter | x | y | z | Least U | Middle | Greatest | Mean U | B |
| --- | --- | --- | --- | --- | --- | --- | --- | --- |
| B i | 0.9803 | 0.7530 | 0.1479 | 0.0044 | 0.0047 | 0.0091 | 0.0061 | 0.48 |
| B i | 0.1420 | 0.6840 | 0.8184 | 0.0043 | 0.0052 | 0.0089 | 0.0062 | 0.49 |
| O i | 0.7819 | 0.1095 | 0.8258 | 0.0040 | 0.0052 | 0.0110 | 0.0067 | 0.53 |
| O i | 0.3843 | 0.8196 | 0.8859 | 0.0042 | 0.0069 | 0.0073 | 0.0061 | 0.48 |
| O i | 0.5874 | 0.4654 | 0.8370 | 0.0045 | 0.0103 | 0.0116 | 0.0088 | 0.70 |
| O i | 0.9206 | 0.5423 | 0.1973 | 0.0042 | 0.0131 | 0.0313 | 0.0162 | 1.28 |
| O i | 0.7982 | 0.8236 | 0.0668 | 0.0042 | 0.0071 | 0.0081 | 0.0065 | 0.51 |
| O i | 0.0254 | 0.2208 | 0.2327 | 0.0042 | 0.0092 | 0.0129 | 0.0088 | 0.69 |
| S i | 0.5431 | 0.2724 | 0.4623 | 0.0067 | 0.0101 | 0.0143 | 0.0104 | 0.82 |
| S i | 0.7027 | 0.9162 | 0.4258 | 0.0065 | 0.0094 | 0.0137 | 0.0099 | 0.78 |
| V i | 0.3144 | 0.2335 | 0.1818 | 0.0040 | 0.0047 | 0.0061 | 0.0049 | 0.39 |
| V i | 0.4924 | 0.1841 | 0.8589 | 0.0038 | 0.0041 | 0.0057 | 0.0045 | 0.36 |

| T (K) | Mean U of B | Mean U of O | Mean U of S | Mean U of V |
| --- | --- | --- | --- | --- |
| 0 | 0.0028 | 0.0034 | 0.0029 | 0.0015 |
| 100 | 0.0034 | 0.0043 | 0.0043 | 0.0021 |
| 200 | 0.0047 | 0.0064 | 0.0071 | 0.0033 |
| 300 | 0.0061 | 0.0088 | 0.0101 | 0.0047 |
| 400 | 0.0077 | 0.0114 | 0.0133 | 0.0062 |
| 600 | 0.0109 | 0.0166 | 0.0196 | 0.0091 |
| 900 | 0.0158 | 0.0245 | 0.0293 | 0.0135 |

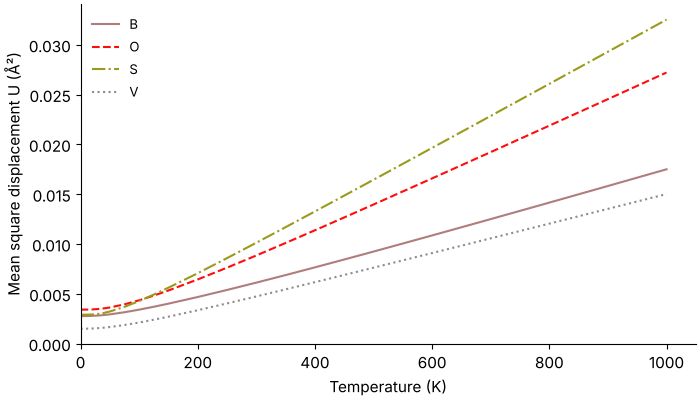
The harmonic mean square displacement along one direction in S2, averaged over directions and over each element's atoms. What remains at 0 K is zero-point motion.

### The strongest X-ray line, worked through

For 1 0 0, d = 5.5259 Å, so 2θ = 16.03° and sin θ/λ = 0.0905 per Å. Each element's sum is over its atoms in the calculated cell of 24, and holds their phases and thermal factors.

| Element | f (electrons) | Sum, real part | Imaginary part |
| --- | --- | --- | --- |
| B | 4.20 | 3.231 | 0.000 |
| O | 7.37 | 1.516 | 0.000 |
| S | 14.46 | −2.496 | 0.000 |
| V | 20.83 | −2.778 | 0.000 |

Adding f times each sum gives |F| = 69.2 electrons. The line's strength is |F|² times the number of equivalent reflections, 2, times the Lorentz and polarisation factor (1 + cos²2θ)/(sin²θ·cos θ) = 100.0. Neutrons have the same form without the factor 1 + cos²2θ.

### Lines

From 2θ = 3.1° to 70°, 159 distinct reflections reach 1% of the strongest for X-rays or for neutrons. These are the 150 strongest. Reflections that overlap are listed apart.

| h k l | d (Å) | 2θ (°) | Equivalents | X-ray F (electrons) | X-ray strength (strongest = 100) | Neutron F (fm) | Neutron strength (strongest = 100) |
| --- | --- | --- | --- | --- | --- | --- | --- |
| 0 0 1 | 8.2432 | 10.72 | 2 | 45.6 | 98.3 | 35.0 | 100.0 |
| 0 1 0 | 5.9900 | 14.78 | 2 | 37.3 | 34.4 | 1.7 | 0.1 |
| 1 0 0 | 5.5259 | 16.03 | 2 | 69.2 | 100.0 | 19.9 | 14.6 |
| 1 0 −1 | 5.1108 | 17.34 | 2 | 19.7 | 6.9 | 3.9 | 0.5 |
| 0 1 −1 | 5.0444 | 17.57 | 2 | 8.4 | 1.2 | 0.4 | 0.0 |
| 1 −1 0 | 5.0007 | 17.72 | 2 | 16.2 | 4.5 | 9.3 | 2.6 |
| 0 1 1 | 4.6689 | 18.99 | 2 | 14.1 | 2.9 | 4.8 | 0.6 |
| 1 0 1 | 4.2016 | 21.13 | 2 | 10.9 | 1.4 | 23.1 | 11.5 |
| 0 0 2 | 4.1216 | 21.54 | 2 | 27.6 | 8.7 | 23.4 | 11.4 |
| 1 −1 1 | 4.0623 | 21.86 | 2 | 14.1 | 2.2 | 8.0 | 1.3 |
| 1 0 −2 | 3.6947 | 24.07 | 2 | 7.1 | 0.5 | 35.0 | 20.5 |
| 1 1 0 | 3.5082 | 25.37 | 2 | 54.2 | 23.7 | 6.9 | 0.7 |
| −1 1 2 | 3.3890 | 26.28 | 2 | 4.8 | 0.2 | 31.5 | 14.0 |
| 0 1 2 | 3.2736 | 27.22 | 2 | 31.0 | 6.7 | 23.3 | 7.1 |
| 1 −2 0 | 3.1164 | 28.62 | 2 | 65.7 | 27.0 | 15.1 | 2.7 |
| 1 1 1 | 3.0368 | 29.39 | 2 | 26.1 | 4.0 | 1.0 | 0.0 |
| 1 0 2 | 3.0154 | 29.60 | 2 | 63.4 | 23.3 | 20.7 | 4.8 |
| 0 2 0 | 2.9950 | 29.81 | 2 | 82.9 | 39.4 | 21.2 | 5.0 |
| −1 2 1 | 2.9478 | 30.30 | 2 | 55.5 | 17.0 | 2.1 | 0.0 |
| 1 1 −2 | 2.9465 | 30.31 | 2 | 48.1 | 12.8 | 18.8 | 3.8 |
| −2 1 1 | 2.9205 | 30.59 | 2 | 62.9 | 21.5 | 19.7 | 4.1 |
| 2 −1 0 | 2.9160 | 30.63 | 2 | 33.6 | 6.1 | 8.0 | 0.7 |
| 0 2 −1 | 2.8913 | 30.90 | 2 | 49.1 | 12.8 | 13.0 | 1.8 |
| 1 −2 1 | 2.8833 | 30.99 | 2 | 21.5 | 2.4 | 34.6 | 12.4 |
| 2 0 −1 | 2.8022 | 31.91 | 2 | 17.5 | 1.5 | 16.2 | 2.6 |
| 2 0 0 | 2.7630 | 32.38 | 2 | 19.1 | 1.8 | 11.3 | 1.2 |
| 0 0 3 | 2.7477 | 32.56 | 2 | 134.5 | 85.7 | 61.3 | 35.4 |
| 1 0 −3 | 2.6953 | 33.21 | 2 | 3.5 | 0.1 | 31.8 | 9.2 |
| −2 1 2 | 2.6142 | 34.27 | 2 | 89.3 | 33.8 | 32.1 | 8.8 |
| 2 −1 1 | 2.6047 | 34.40 | 2 | 42.8 | 7.7 | 12.2 | 1.3 |
| 0 1 −3 | 2.5781 | 34.77 | 2 | 37.8 | 5.9 | 0.6 | 0.0 |
| 2 0 −2 | 2.5554 | 35.09 | 2 | 42.8 | 7.4 | 35.0 | 10.1 |
| −1 1 3 | 2.5420 | 35.28 | 2 | 18.6 | 1.4 | 29.5 | 7.1 |
| −1 2 2 | 2.5268 | 35.50 | 2 | 25.4 | 2.5 | 64.4 | 33.4 |
| 2 −2 0 | 2.5004 | 35.89 | 2 | 43.4 | 7.2 | 6.8 | 0.4 |
| −2 2 1 | 2.4778 | 36.23 | 2 | 39.4 | 5.8 | 18.1 | 2.5 |
| 2 0 1 | 2.4688 | 36.36 | 2 | 27.8 | 2.9 | 11.6 | 1.0 |
| 1 −2 2 | 2.4467 | 36.70 | 2 | 33.2 | 4.0 | 8.8 | 0.6 |
| 0 1 3 | 2.4240 | 37.06 | 2 | 26.4 | 2.5 | 27.0 | 5.4 |
| 1 1 −3 | 2.3817 | 37.74 | 2 | 17.7 | 1.1 | 63.7 | 29.1 |
| 1 2 0 | 2.3219 | 38.75 | 2 | 15.6 | 0.8 | 21.0 | 3.0 |
| 2 −2 1 | 2.3159 | 38.86 | 2 | 36.8 | 4.4 | 57.5 | 22.5 |
| 1 0 3 | 2.2778 | 39.53 | 2 | 97.1 | 29.2 | 10.0 | 0.7 |
| 2 1 −1 | 2.2751 | 39.58 | 2 | 19.3 | 1.2 | 21.3 | 3.0 |
| −2 2 2 | 2.2631 | 39.80 | 2 | 3.7 | 0.0 | 18.6 | 2.3 |
| 2 1 0 | 2.2354 | 40.31 | 2 | 19.3 | 1.1 | 40.7 | 10.6 |
| 2 −1 2 | 2.2000 | 40.99 | 2 | 45.5 | 5.9 | 11.1 | 0.8 |
| 2 1 −2 | 2.1532 | 41.92 | 2 | 71.0 | 13.7 | 16.1 | 1.5 |
| 1 2 1 | 2.1518 | 41.95 | 2 | 16.5 | 0.7 | 15.8 | 1.5 |
| 2 0 2 | 2.1008 | 43.02 | 2 | 32.5 | 2.7 | 0.4 | 0.0 |
| −1 2 3 | 2.0961 | 43.12 | 2 | 28.9 | 2.1 | 43.4 | 10.7 |
| 0 0 4 | 2.0608 | 43.90 | 2 | 39.3 | 3.8 | 17.3 | 1.6 |
| 2 1 1 | 2.0563 | 44.00 | 2 | 16.1 | 0.6 | 55.7 | 17.0 |
| 2 −2 2 | 2.0312 | 44.57 | 2 | 38.2 | 3.5 | 37.5 | 7.5 |
| 1 −2 3 | 2.0276 | 44.66 | 2 | 41.2 | 4.0 | 1.3 | 0.0 |
| 0 1 −4 | 1.9993 | 45.32 | 2 | 46.7 | 5.0 | 9.0 | 0.4 |
| 0 3 0 | 1.9967 | 45.39 | 2 | 67.8 | 10.4 | 37.6 | 7.3 |
| 1 1 3 | 1.9956 | 45.41 | 2 | 58.4 | 7.7 | 22.6 | 2.6 |
| −3 1 1 | 1.9953 | 45.42 | 2 | 65.7 | 9.8 | 14.5 | 1.1 |
| 0 3 −1 | 1.9776 | 45.85 | 2 | 106.7 | 25.3 | 57.1 | 16.6 |
| 3 −1 0 | 1.9585 | 46.32 | 2 | 26.3 | 1.5 | 6.7 | 0.2 |
| 0 2 3 | 1.9475 | 46.60 | 2 | 87.9 | 16.5 | 13.4 | 0.9 |
| 1 1 −4 | 1.9359 | 46.90 | 2 | 19.8 | 0.8 | 28.0 | 3.8 |
| 2 1 −3 | 1.9330 | 46.97 | 2 | 7.7 | 0.1 | 16.5 | 1.3 |
| −3 1 2 | 1.9207 | 47.29 | 2 | 96.9 | 19.5 | 32.9 | 5.2 |
| −3 2 1 | 1.9028 | 47.76 | 2 | 31.0 | 1.9 | 27.2 | 3.5 |
| 2 −3 1 | 1.8856 | 48.22 | 2 | 28.9 | 1.7 | 11.8 | 0.6 |
| 3 0 −1 | 1.8834 | 48.28 | 2 | 29.4 | 1.7 | 16.0 | 1.2 |
| −1 3 2 | 1.8834 | 48.28 | 2 | 33.1 | 2.2 | 7.0 | 0.2 |
| −2 1 4 | 1.8481 | 49.27 | 2 | 33.6 | 2.1 | 26.9 | 3.3 |
| 2 0 −4 | 1.8474 | 49.29 | 2 | 7.4 | 0.1 | 20.4 | 1.9 |
| 2 −1 3 | 1.8403 | 49.49 | 2 | 24.0 | 1.1 | 17.4 | 1.4 |
| 3 0 −2 | 1.8303 | 49.78 | 2 | 45.6 | 3.8 | 24.1 | 2.6 |
| 3 −1 1 | 1.8267 | 49.88 | 2 | 37.1 | 2.5 | 4.8 | 0.1 |
| −2 3 2 | 1.8260 | 49.90 | 2 | 32.7 | 2.0 | 3.5 | 0.1 |
| 2 1 2 | 1.8188 | 50.11 | 2 | 11.5 | 0.2 | 23.3 | 2.4 |
| 1 0 4 | 1.8109 | 50.35 | 2 | 53.0 | 5.0 | 19.6 | 1.7 |
| 2 0 3 | 1.7718 | 51.54 | 2 | 48.9 | 4.1 | 26.2 | 2.9 |
| −3 1 3 | 1.7667 | 51.70 | 2 | 31.5 | 1.7 | 3.7 | 0.1 |
| 0 2 −4 | 1.7660 | 51.72 | 2 | 27.3 | 1.3 | 5.7 | 0.1 |
| 2 2 0 | 1.7541 | 52.10 | 2 | 9.8 | 0.2 | 18.4 | 1.4 |
| 2 −2 3 | 1.7467 | 52.34 | 2 | 32.1 | 1.7 | 13.5 | 0.7 |
| −1 2 4 | 1.7460 | 52.36 | 2 | 35.1 | 2.0 | 13.1 | 0.7 |
| 2 −3 2 | 1.7306 | 52.86 | 2 | 8.3 | 0.1 | 18.7 | 1.4 |
| 2 2 −2 | 1.7303 | 52.87 | 2 | 34.3 | 1.9 | 9.0 | 0.3 |
| 1 3 −1 | 1.7121 | 53.48 | 2 | 56.6 | 5.0 | 11.4 | 0.5 |
| 1 3 0 | 1.7013 | 53.84 | 2 | 35.4 | 1.9 | 4.1 | 0.1 |
| 1 −2 4 | 1.6931 | 54.13 | 2 | 57.0 | 4.9 | 6.3 | 0.2 |
| 0 3 −3 | 1.6815 | 54.53 | 2 | 35.9 | 1.9 | 22.7 | 2.0 |
| −3 3 1 | 1.6738 | 54.80 | 2 | 61.8 | 5.6 | 0.5 | 0.0 |
| 1 2 3 | 1.6547 | 55.49 | 2 | 50.5 | 3.7 | 2.4 | 0.0 |
| 1 3 −2 | 1.6524 | 55.57 | 2 | 49.8 | 3.6 | 2.2 | 0.0 |
| 0 0 5 | 1.6486 | 55.71 | 2 | 30.8 | 1.4 | 19.9 | 1.5 |
| 3 −1 2 | 1.6483 | 55.72 | 2 | 65.9 | 6.2 | 2.8 | 0.0 |
| −1 1 5 | 1.6256 | 56.57 | 2 | 30.2 | 1.3 | 29.3 | 3.1 |
| 1 3 1 | 1.6238 | 56.64 | 2 | 62.4 | 5.3 | 24.7 | 2.2 |
| 3 1 −2 | 1.6186 | 56.84 | 2 | 66.8 | 6.1 | 9.1 | 0.3 |
| 3 −2 2 | 1.6154 | 56.96 | 2 | 63.4 | 5.5 | 19.0 | 1.3 |
| 1 1 −5 | 1.6078 | 57.25 | 2 | 61.9 | 5.1 | 6.1 | 0.1 |
| 2 1 3 | 1.5861 | 58.11 | 2 | 20.6 | 0.5 | 18.2 | 1.1 |
| 1 −4 1 | 1.5677 | 58.86 | 2 | 42.8 | 2.3 | 9.0 | 0.3 |
| −2 1 5 | 1.5614 | 59.12 | 2 | 114.9 | 16.5 | 72.0 | 17.4 |
| 0 1 5 | 1.5575 | 59.28 | 2 | 21.6 | 0.6 | 23.8 | 1.9 |
| 0 3 3 | 1.5563 | 59.33 | 2 | 41.4 | 2.1 | 4.2 | 0.1 |
| 2 −1 4 | 1.5554 | 59.37 | 2 | 34.2 | 1.4 | 27.9 | 2.6 |
| 3 0 −4 | 1.5430 | 59.90 | 2 | 30.8 | 1.2 | 12.3 | 0.5 |
| 1 3 −3 | 1.5416 | 59.96 | 2 | 15.5 | 0.3 | 28.2 | 2.6 |
| −2 4 1 | 1.5405 | 60.00 | 2 | 80.7 | 7.9 | 26.2 | 2.3 |
| 3 1 1 | 1.5249 | 60.68 | 2 | 67.7 | 5.4 | 1.5 | 0.0 |
| 2 −4 1 | 1.5218 | 60.82 | 2 | 31.9 | 1.2 | 1.5 | 0.0 |
| 2 −2 4 | 1.5032 | 61.65 | 2 | 8.6 | 0.1 | 31.0 | 3.0 |
| 0 4 0 | 1.4975 | 61.91 | 2 | 32.7 | 1.2 | 15.8 | 0.8 |
| 1 0 5 | 1.4964 | 61.96 | 2 | 48.8 | 2.7 | 38.6 | 4.7 |
| 0 3 −4 | 1.4960 | 61.98 | 2 | 97.2 | 10.6 | 43.8 | 6.0 |
| −4 1 1 | 1.4897 | 62.27 | 2 | 25.5 | 0.7 | 27.3 | 2.3 |
| 3 −3 2 | 1.4839 | 62.54 | 2 | 24.6 | 0.7 | 24.1 | 1.8 |
| 1 −3 4 | 1.4834 | 62.57 | 2 | 72.5 | 5.8 | 40.8 | 5.1 |
| −4 2 1 | 1.4825 | 62.61 | 2 | 41.5 | 1.9 | 27.9 | 2.4 |
| −1 2 5 | 1.4779 | 62.83 | 2 | 11.1 | 0.1 | 32.3 | 3.2 |
| −2 3 4 | 1.4752 | 62.96 | 2 | 32.9 | 1.2 | 6.1 | 0.1 |
| 2 1 −5 | 1.4747 | 62.98 | 2 | 64.8 | 4.5 | 17.9 | 1.0 |
| −4 1 2 | 1.4723 | 63.09 | 2 | 39.9 | 1.7 | 13.8 | 0.6 |
| −1 4 2 | 1.4697 | 63.22 | 2 | 27.6 | 0.8 | 25.6 | 2.0 |
| 4 −1 0 | 1.4597 | 63.70 | 2 | 73.4 | 5.7 | 43.7 | 5.7 |
| 4 −2 0 | 1.4580 | 63.78 | 2 | 20.7 | 0.5 | 19.5 | 1.1 |
| 2 −4 2 | 1.4416 | 64.60 | 2 | 51.9 | 2.8 | 7.7 | 0.2 |
| 3 −4 0 | 1.4241 | 65.49 | 2 | 14.5 | 0.2 | 24.8 | 1.8 |
| −3 4 1 | 1.4236 | 65.52 | 2 | 85.9 | 7.3 | 60.8 | 10.7 |
| −4 1 3 | 1.4121 | 66.12 | 2 | 51.2 | 2.6 | 25.9 | 1.9 |
| 4 0 −1 | 1.4114 | 66.15 | 2 | 16.3 | 0.3 | 20.3 | 1.2 |
| 1 3 −4 | 1.4075 | 66.36 | 2 | 35.7 | 1.2 | 3.4 | 0.0 |
| 3 1 2 | 1.4072 | 66.38 | 2 | 14.7 | 0.2 | 25.0 | 1.8 |
| −3 1 5 | 1.4039 | 66.55 | 2 | 68.3 | 4.5 | 17.0 | 0.8 |
| 2 3 −2 | 1.4030 | 66.60 | 2 | 56.5 | 3.1 | 26.7 | 2.0 |
| 0 2 5 | 1.3972 | 66.92 | 2 | 5.1 | 0.0 | 22.3 | 1.4 |
| −4 2 3 | 1.3970 | 66.93 | 2 | 31.7 | 1.0 | 20.8 | 1.2 |
| 4 −1 1 | 1.3901 | 67.30 | 2 | 33.4 | 1.0 | 24.0 | 1.6 |
| 3 2 −2 | 1.3859 | 67.53 | 2 | 79.3 | 5.9 | 55.0 | 8.4 |
| 2 1 4 | 1.3838 | 67.65 | 2 | 1.9 | 0.0 | 36.6 | 3.7 |
| −3 3 4 | 1.3806 | 67.83 | 2 | 39.9 | 1.5 | 12.4 | 0.4 |
| 3 0 −5 | 1.3802 | 67.85 | 2 | 47.3 | 2.1 | 11.5 | 0.4 |
| 0 3 4 | 1.3791 | 67.91 | 2 | 27.0 | 0.7 | 20.5 | 1.2 |
| 0 4 2 | 1.3722 | 68.30 | 2 | 42.3 | 1.6 | 25.9 | 1.8 |
| −1 1 6 | 1.3679 | 68.54 | 2 | 13.0 | 0.2 | 29.1 | 2.3 |
| 1 3 3 | 1.3671 | 68.59 | 2 | 68.4 | 4.2 | 52.2 | 7.4 |
| 1 1 −6 | 1.3656 | 68.68 | 2 | 7.5 | 0.1 | 59.8 | 9.7 |
| 0 1 −6 | 1.3634 | 68.80 | 2 | 0.5 | 0.0 | 27.2 | 2.0 |
| 2 3 1 | 1.3502 | 69.57 | 2 | 59.5 | 3.1 | 1.1 | 0.0 |
| 2 3 −3 | 1.3443 | 69.92 | 2 | 35.2 | 1.1 | 22.6 | 1.4 |
| 1 4 −1 | 1.3440 | 69.94 | 2 | 30.1 | 0.8 | 21.1 | 1.2 |

## Limits

Texture, absorption, anomalous scattering and diffuse scattering are left out. The neutron pattern is the nuclei's alone, with no magnetic lines. Neutrons are strongly absorbed by natural B, and that absorption is left out. No separate long-range electric term is added to the phonons, so the splitting of longitudinal from transverse optical modes is missing at Γ and rough near it.
